# The orderings of Cs16ScGaFeCoH28 on framework F4

The nominal charges in Cs16ScGaFeCoH28 are Cs +1, Sc +3, Ga +3, Fe +3, Co +3 and H -1. This lists ways in which its elements can be arranged on one framework, each relaxed, atoms and cell together. These energies come from a learned interatomic potential, not from DFT, and are for static structures at zero pressure.

Framework F4 was taken from state S320. In its cell of 48 atoms, Sc, Fe, Co and Ga share sites, which gives 24 arrangements. With the shared sites taken as alike it has space group P21, and 4 symmetry operations map the cell on itself. Symmetry leaves 6 distinct ones, and all were relaxed.

The mean cell, in Å and degrees: a 6.245, b 13.254, c 13.242, α 75.9, β 85.1, γ 85.0
Its other atoms, in fractional coordinates:
Cs 0.962 0.530 0.960
Cs 0.034 0.184 0.118
Cs 0.965 0.029 0.459
Cs 0.037 0.687 0.618
Cs 0.056 0.090 0.707
Cs 0.942 0.938 0.054
Cs 0.063 0.592 0.207
Cs 0.944 0.439 0.555
Cs 0.504 0.838 0.671
Cs 0.467 0.265 0.489
Cs 0.494 0.477 0.808
Cs 0.503 0.337 0.166
Cs 0.532 0.154 0.881
Cs 0.497 0.977 0.308
Cs 0.466 0.766 0.988
Cs 0.538 0.657 0.382
H 0.824 0.292 0.748
H 0.833 0.792 0.248
H 0.960 0.257 0.471
H 0.805 0.731 0.822
H 0.776 0.413 0.352
H 0.780 0.910 0.851
H 0.000 0.446 0.776
H 0.817 0.827 0.426
H 0.809 0.325 0.928
H 0.797 0.228 0.320
H 0.999 0.869 0.705
H 0.045 0.674 0.389
H 0.438 0.545 0.034
H 0.439 0.044 0.535
H 0.556 0.108 0.102
H 0.225 0.293 0.734
H 0.001 0.371 0.198
H 0.185 0.219 0.319
H 0.035 0.172 0.890
H 0.000 0.946 0.276
H 0.201 0.324 0.920
H 0.174 0.398 0.351
H 0.228 0.794 0.234
H 0.165 0.896 0.853
H 0.565 0.612 0.604
H 0.178 0.723 0.821
H 0.961 0.759 0.968
H 0.202 0.825 0.419
The shared sites:
1 0.981 0.315 0.335
2 0.016 0.309 0.832
3 0.022 0.810 0.332
4 0.981 0.815 0.836

Each line gives the elements on the shared sites in that order, the space group before relaxing if it isn't P1, the number of arrangements that symmetry makes the same as this one, the relaxed volume in Å³/atom, and the energy in meV per atom above the lowest state of Cs16ScGaFeCoH28 that the search found. 

Sc Co Ga Fe, ×4, 22.00, +9.1
Fe Sc Ga Co, ×4, 22.02, +9.3
Fe Co Ga Sc, ×4, 22.01, +9.1
Sc Fe Ga Co, ×4, 21.98, +9.3
Sc Ga Fe Co, ×4, 22.00, +9.0
Co Sc Ga Fe, ×4, 22.03, +9.5

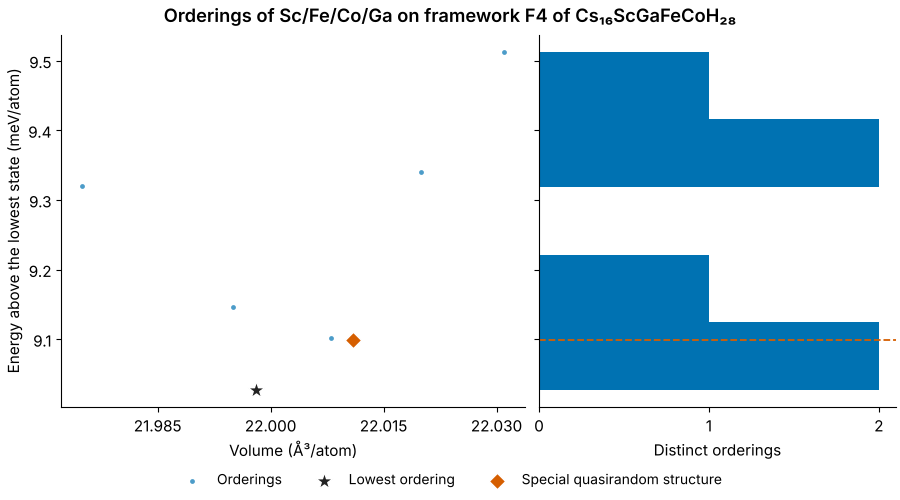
The 6 distinct orderings of Sc/Fe/Co/Ga in the 48-atom cell of framework F4 lie from +9.0 to +9.5 meV/atom once relaxed. The special quasirandom structure lies at +9.1. The mean over all arrangements is +9.2.
